# Infrared spectrum and reflectivity: Pd2SCl6, polymorph S2

The nominal charges in Pd2SCl6 are Pd +4, S -2 and Cl -1.

## The lines

A vibration absorbs infrared light if it moves charge. Its dipole p is the sum over the atoms of the Born charge times the mass-weighted eigenvector over the root of the mass. The modes are from r²SCAN+rVV10 and the Born charges from r²SCAN, both in our DFT code. A line's strength, averaged over directions, is 974.88 |p|² in km/mol of cells, with p in e/√amu. For the strongest, at 472 cm⁻¹ (Au), that is 974.88 × 0.59044 = 575.6 km/mol, or 287.8 for each of the cell's 2 formula units.

| cm⁻¹ | µm | Symmetry | Strength (km/mol per formula unit) | Share of all (%) | Share along x, y, z (%) | Kinetic energy and motion |
| --- | --- | --- | --- | --- | --- | --- |
| 36.3 | 275.4 | Au | 6.92 | 0.9 | 26 2 72 | Cl 91% |
| 50.6 | 197.6 | Au | 1.14 | 0.2 | 2 33 65 | Cl 66%, Pd 26% |
| 63.2 | 158.3 | Au | 0.139 | 0.0 | 59 37 5 | Cl 56%, Pd 33% |
| 86.9 | 115.0 | Au | 3.02 | 0.4 | 12 26 63 | Pd 49%, Cl 49% |
| 90.0 | 111.1 | Au | 2.87 | 0.4 | 90 1 9 | Cl 67%, Pd 30% |
| 93.7 | 106.8 | Au | 0.458 | 0.1 | 3 93 4 | Cl 56%, Pd 42% |
| 101.9 | 98.2 | Au | 0.123 | 0.0 | 66 23 11 | Pd 63%, Cl 37% |
| 110.8 | 90.3 | Au | 6.07 | 0.8 | 97 0 3 | Pd 54%, Cl 43% |
| 117.6 | 85.0 | Au | 24.2 | 3.3 | 4 16 80 | Cl 67%, Pd 29% |
| 132.4 | 75.6 | Au | 31.1 | 4.2 | 3 1 96 | Cl 55%, Pd 44% |
| 137.9 | 72.5 | Au | 11.0 | 1.5 | 33 12 55 | Cl 81%, Pd 17% |
| 145.8 | 68.6 | Au | 4.68 | 0.6 | 3 9 88 | Cl 60%, Pd 39% |
| 163.4 | 61.2 | Au | 8.40 | 1.1 | 5 66 29 | Cl 62%, Pd 32% |
| 165.7 | 60.4 | Au | 4.96 | 0.7 | 56 3 41 | Cl 67%, Pd 23% |
| 174.9 | 57.2 | Au | 1.59 | 0.2 | 40 6 54 | Cl 77%, Pd 22% |
| 184.8 | 54.1 | Au | 0.792 | 0.1 | 15 15 71 | Cl 79%, Pd 21% |
| 229.7 | 43.5 | Au | 12.4 | 1.7 | 9 0 91 | Cl 71%, S 23% |
| 280.4 | 35.7 | Au | 16.5 | 2.2 | 1 87 12 | Cl 76%, Pd 23% |
| 287.4 | 34.8 | Au | 37.3 | 5.1 | 16 76 7 | Cl 87% |
| 304.3 | 32.9 | Au | 32.9 | 4.5 | 75 25 0 | Cl 63%, Pd 35% |
| 317.6 | 31.5 | Au | 2.78 | 0.4 | 26 55 18 | Cl 57%, Pd 33% |
| 322.2 | 31.0 | Au | 48.6 | 6.6 | 0 15 85 | Cl 63%, Pd 37% |
| 329.2 | 30.4 | Au | 52.8 | 7.1 | 19 68 12 | Cl 60%, Pd 26% |
| 336.1 | 29.8 | Au | 56.4 | 7.6 | 95 3 1 | Cl 62%, Pd 36% |
| 364.0 | 27.5 | Au | 18.6 | 2.5 | 75 16 10 | S 49%, Pd 26%, Cl 25% |
| 441.6 | 22.6 | Au | 65.3 | 8.8 | 2 52 46 | S 56%, Cl 44%; stretches S–Cl |
| 471.7 | 21.2 | Au | 288 | 39.0 | 77 16 7 | S 58%, Cl 42%; stretches S–Cl |

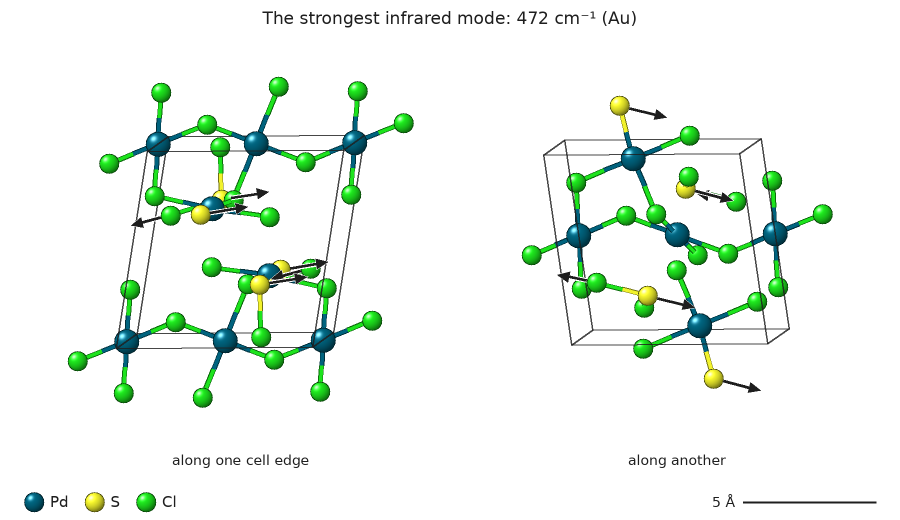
The strongest infrared mode of polymorph S2 of Pd2SCl6, at 472 cm⁻¹ (Au). Its kinetic energy and motion: S 58%, Cl 42%; stretches S–Cl. The arrows give the atoms' displacements, much enlarged and seen along two edges of the cell. Those under 15% of the largest are left out.

## The spectrum

A line's oscillator tensor is S(αβ) = 4π(e²/4πε₀) p(α) p(β)/V, with e²/4πε₀ = 14.400 eV Å and V = 445.04 Å³, times 521.47² to put it in cm⁻². With ε∞, from the permittivity's run, in the last row:

| cm⁻¹ | S xx | yy | zz | yz | xz | xy |
| --- | --- | --- | --- | --- | --- | --- |
| 36.3 | 409 | 34 | 1127 | -194 | -679 | 117 |
| 50.6 | 6 | 85 | 167 | 119 | 32 | 23 |
| 63.2 | 18 | 12 | 2 | 4 | -5 | -15 |
| 86.9 | 81 | 175 | 430 | -274 | 186 | -119 |
| 90.0 | 585 | 9 | 57 | 23 | -183 | -73 |
| 93.7 | 4 | 96 | 4 | 19 | 4 | 19 |
| 101.9 | 19 | 6 | 3 | 4 | -8 | -11 |
| 110.8 | 1340 | 0 | 37 | -1 | -223 | 7 |
| 117.6 | 235 | 857 | 4399 | -1942 | 1016 | -448 |
| 132.4 | 179 | 82 | 6785 | -748 | -1102 | 121 |
| 137.9 | 815 | 291 | 1378 | -633 | -1060 | 487 |
| 145.8 | 34 | 94 | 933 | 296 | -178 | -56 |
| 163.4 | 92 | 1257 | 555 | -836 | -226 | 339 |
| 165.7 | 630 | 32 | 462 | 121 | -540 | -142 |
| 174.9 | 144 | 21 | 196 | 64 | -168 | -54 |
| 184.8 | 26 | 26 | 127 | 58 | 58 | 26 |
| 229.7 | 255 | 4 | 2560 | -98 | 808 | -31 |
| 280.4 | 44 | 3262 | 436 | -1193 | 139 | -381 |
| 287.4 | 1372 | 6461 | 635 | 2025 | 933 | 2978 |
| 304.3 | 5563 | 1898 | 2 | -68 | 117 | -3250 |
| 317.6 | 166 | 349 | 116 | -201 | -138 | 240 |
| 322.2 | 7 | 1638 | 9385 | 3920 | -264 | -110 |
| 329.2 | 2323 | 8182 | 1474 | 3473 | 1851 | 4360 |
| 336.1 | 12184 | 422 | 183 | -278 | -1493 | 2268 |
| 364.0 | 3147 | 658 | 416 | -523 | 1145 | -1439 |
| 441.6 | 239 | 7768 | 6814 | -7275 | 1276 | -1362 |
| 471.7 | 50236 | 10532 | 4515 | 6895 | -15060 | -23001 |
| ε∞ | 5.131 | 4.315 | 4.362 | 0.197 | -0.208 | -0.102 |

Each line is a damped oscillator, which adds S/(ω₀² − ω² − iγω) to ε∞. A harmonic calculation gives no γ, so for drawing and tabulating the curves it is set to 3 cm⁻¹ plus 2% of ω₀, which is a setting and not a result. The peaks' heights rest on that, and their areas don't. With the complex index N = √ε, the reflectivity at normal incidence is |(N − 1)/(N + 1)|² and the absorption coefficient is 4πω Im N, with ω in cm⁻¹. Where a line is strong enough for its longitudinal frequency to lie well above it compared with the damping, the real part of the permittivity along its polarisation is negative over much of the range between the two, so light of that polarisation is strongly reflected there (a reststrahlen band), with a peak reflectivity that depends on the assumed damping. The permittivity has off-diagonal entries, which mix the polarisations, so these curves from its diagonal are approximate.

| cm⁻¹ | ε xx (real, imaginary) | ε yy (real, imaginary) | ε zz (real, imaginary) | Reflectivity along x, y, z (%) | Mean absorption (cm⁻¹) |
| --- | --- | --- | --- | --- | --- |
| 8 | 6.23, 0.01 | 4.88, 0.00 | 6.50, 0.03 | 18.3 14.2 19.0 | 0.240 |
| 16 | 6.29, 0.02 | 4.89, 0.00 | 6.67, 0.07 | 18.5 14.2 19.5 | 1.27 |
| 24 | 6.46, 0.07 | 4.92, 0.01 | 7.15, 0.19 | 19.0 14.3 20.8 | 5.25 |
| 32 | 7.13, 0.49 | 4.99, 0.05 | 9.00, 1.36 | 20.8 14.6 25.3 | 44.0 |
| 40 | 4.82, 0.61 | 4.84, 0.07 | 2.68, 1.70 | 14.2 14.1 9.9 | 109 |
| 48 | 5.60, 0.10 | 5.05, 0.17 | 5.01, 0.54 | 16.5 14.8 14.8 | 35.8 |
| 56 | 5.80, 0.05 | 4.75, 0.06 | 4.92, 0.20 | 17.1 13.7 14.4 | 16.7 |
| 64 | 5.90, 0.10 | 4.83, 0.06 | 5.39, 0.10 | 17.4 14.0 15.8 | 15.1 |
| 72 | 6.06, 0.06 | 4.91, 0.03 | 5.72, 0.10 | 17.8 14.3 16.9 | 12.0 |
| 80 | 6.31, 0.13 | 5.03, 0.07 | 6.15, 0.20 | 18.5 14.7 18.1 | 27.1 |
| 88 | 6.64, 1.01 | 4.84, 0.42 | 5.77, 1.06 | 19.8 14.2 17.5 | 188 |
| 96 | 5.72, 0.30 | 4.76, 0.17 | 6.21, 0.27 | 16.9 13.8 18.3 | 62.8 |
| 104 | 6.40, 0.40 | 4.98, 0.09 | 7.10, 0.41 | 18.8 14.5 20.7 | 76.6 |
| 112 | 4.94, 2.00 | 5.32, 0.28 | 8.93, 1.58 | 16.6 15.7 25.3 | 359 |
| 120 | 5.04, 0.43 | 4.19, 0.78 | 3.65, 4.39 | 14.8 12.3 21.6 | 655 |
| 128 | 5.63, 0.25 | 4.65, 0.17 | 7.92, 3.33 | 16.6 13.4 25.1 | 359 |
| 136 | 5.79, 0.86 | 4.81, 0.36 | 0.58, 4.84 | 17.4 14.0 28.0 | 984 |
| 144 | 5.11, 0.27 | 4.68, 0.21 | 1.96, 1.72 | 15.0 13.5 8.8 | 410 |
| 152 | 5.42, 0.11 | 4.84, 0.14 | 2.47, 0.57 | 15.9 14.1 5.5 | 150 |
| 160 | 5.71, 0.23 | 5.23, 0.60 | 3.51, 0.57 | 16.8 15.5 9.6 | 222 |
| 168 | 5.19, 0.46 | 4.08, 0.43 | 3.05, 0.61 | 15.3 11.5 7.9 | 269 |
| 176 | 5.31, 0.20 | 4.40, 0.11 | 3.43, 0.32 | 15.6 12.6 9.0 | 115 |
| 184 | 5.43, 0.08 | 4.54, 0.07 | 3.71, 0.21 | 16.0 13.0 10.1 | 66.9 |
| 192 | 5.52, 0.04 | 4.62, 0.04 | 3.88, 0.10 | 16.2 13.3 10.7 | 33.5 |
| 200 | 5.59, 0.03 | 4.69, 0.03 | 4.08, 0.08 | 16.4 13.6 11.4 | 27.3 |
| 208 | 5.65, 0.03 | 4.75, 0.03 | 4.26, 0.08 | 16.6 13.8 12.1 | 29.6 |
| 216 | 5.72, 0.04 | 4.81, 0.03 | 4.49, 0.14 | 16.8 14.0 12.9 | 43.7 |
| 224 | 5.80, 0.07 | 4.87, 0.04 | 4.87, 0.49 | 17.1 14.2 14.3 | 126 |
| 232 | 5.72, 0.14 | 4.95, 0.05 | 3.60, 1.09 | 16.9 14.4 10.7 | 313 |
| 240 | 5.80, 0.05 | 5.04, 0.06 | 3.85, 0.20 | 17.1 14.7 10.6 | 76.3 |
| 248 | 5.89, 0.05 | 5.15, 0.08 | 4.11, 0.09 | 17.3 15.1 11.5 | 52.5 |
| 256 | 5.99, 0.06 | 5.32, 0.12 | 4.27, 0.07 | 17.6 15.6 12.1 | 58.3 |
| 264 | 6.10, 0.08 | 5.58, 0.21 | 4.40, 0.07 | 18.0 16.4 12.6 | 85.3 |
| 272 | 6.27, 0.12 | 6.08, 0.52 | 4.55, 0.11 | 18.4 18.0 13.1 | 178 |
| 280 | 6.52, 0.28 | 6.17, 2.08 | 4.64, 0.31 | 19.1 19.7 13.5 | 633 |
| 288 | 6.43, 0.75 | 4.10, 2.94 | 4.53, 0.37 | 19.1 17.1 13.1 | 1111 |
| 296 | 6.74, 0.66 | 3.91, 0.86 | 4.66, 0.19 | 19.8 11.4 13.5 | 479 |
| 304 | 6.29, 2.17 | 4.35, 1.04 | 4.98, 0.25 | 20.1 13.1 14.6 | 931 |
| 312 | 5.58, 0.78 | 4.55, 0.63 | 5.51, 0.63 | 16.7 13.4 16.4 | 581 |
| 320 | 6.35, 0.71 | 5.12, 1.23 | 5.57, 2.72 | 18.8 15.8 19.5 | 1302 |
| 328 | 7.05, 1.82 | 4.36, 2.79 | 2.86, 1.69 | 21.5 17.2 10.3 | 2006 |
| 336 | 5.09, 4.07 | 2.72, 1.10 | 3.11, 0.55 | 21.9 7.8 8.0 | 1867 |
| 344 | 3.67, 1.19 | 3.27, 0.36 | 3.51, 0.22 | 11.2 8.4 9.3 | 667 |
| 352 | 4.53, 0.52 | 3.65, 0.20 | 3.76, 0.13 | 13.2 9.8 10.2 | 307 |
| 360 | 5.05, 0.74 | 3.88, 0.22 | 3.93, 0.15 | 15.1 10.7 10.9 | 385 |
| 368 | 4.49, 0.66 | 3.85, 0.19 | 3.93, 0.12 | 13.2 10.6 10.8 | 360 |
| 376 | 4.78, 0.24 | 3.99, 0.09 | 4.02, 0.06 | 13.9 11.1 11.2 | 147 |
| 384 | 5.03, 0.15 | 4.11, 0.07 | 4.11, 0.05 | 14.7 11.5 11.5 | 100 |
| 392 | 5.22, 0.12 | 4.21, 0.06 | 4.18, 0.05 | 15.3 11.9 11.8 | 87.3 |
| 400 | 5.38, 0.11 | 4.30, 0.07 | 4.26, 0.05 | 15.8 12.2 12.0 | 88.5 |
| 408 | 5.54, 0.12 | 4.41, 0.08 | 4.34, 0.06 | 16.3 12.6 12.3 | 102 |
| 416 | 5.71, 0.14 | 4.54, 0.11 | 4.44, 0.09 | 16.8 13.0 12.7 | 133 |
| 424 | 5.91, 0.17 | 4.72, 0.20 | 4.58, 0.16 | 17.4 13.7 13.2 | 208 |
| 432 | 6.17, 0.24 | 5.00, 0.47 | 4.81, 0.39 | 18.2 14.7 14.0 | 438 |
| 440 | 6.49, 0.38 | 4.78, 1.47 | 4.58, 1.26 | 19.1 15.1 14.2 | 1288 |
| 448 | 6.97, 0.59 | 3.80, 0.80 | 3.68, 0.65 | 20.4 10.9 10.3 | 909 |
| 456 | 7.83, 1.18 | 4.21, 0.47 | 3.96, 0.30 | 22.8 12.0 11.0 | 762 |
| 464 | 9.11, 3.41 | 4.64, 0.82 | 4.22, 0.40 | 27.2 13.8 12.0 | 1635 |
| 472 | 4.47, 8.55 | 3.76, 1.85 | 3.89, 0.82 | 33.4 13.1 11.3 | 4507 |
| 480 | 0.85, 3.07 | 3.07, 0.68 | 3.62, 0.31 | 19.2 8.1 9.8 | 2727 |
| 488 | 2.12, 1.09 | 3.38, 0.26 | 3.77, 0.12 | 6.0 8.8 10.3 | 951 |
| 496 | 2.92, 0.53 | 3.58, 0.13 | 3.88, 0.07 | 7.3 9.5 10.6 | 429 |
| 504 | 3.40, 0.31 | 3.70, 0.08 | 3.94, 0.04 | 8.9 10.0 10.9 | 246 |
| 512 | 3.71, 0.20 | 3.79, 0.06 | 3.99, 0.03 | 10.1 10.3 11.1 | 161 |
| 520 | 3.92, 0.14 | 3.85, 0.04 | 4.03, 0.02 | 10.8 10.6 11.2 | 115 |
| 528 | 4.08, 0.11 | 3.90, 0.03 | 4.05, 0.02 | 11.4 10.7 11.3 | 86.8 |
| 536 | 4.20, 0.08 | 3.94, 0.03 | 4.08, 0.01 | 11.9 10.9 11.4 | 68.4 |
| 544 | 4.30, 0.07 | 3.97, 0.02 | 4.10, 0.01 | 12.2 11.0 11.5 | 55.6 |
| 552 | 4.38, 0.05 | 4.00, 0.02 | 4.11, 0.01 | 12.5 11.1 11.5 | 46.4 |
| 560 | 4.44, 0.05 | 4.02, 0.02 | 4.13, 0.01 | 12.7 11.2 11.6 | 39.4 |

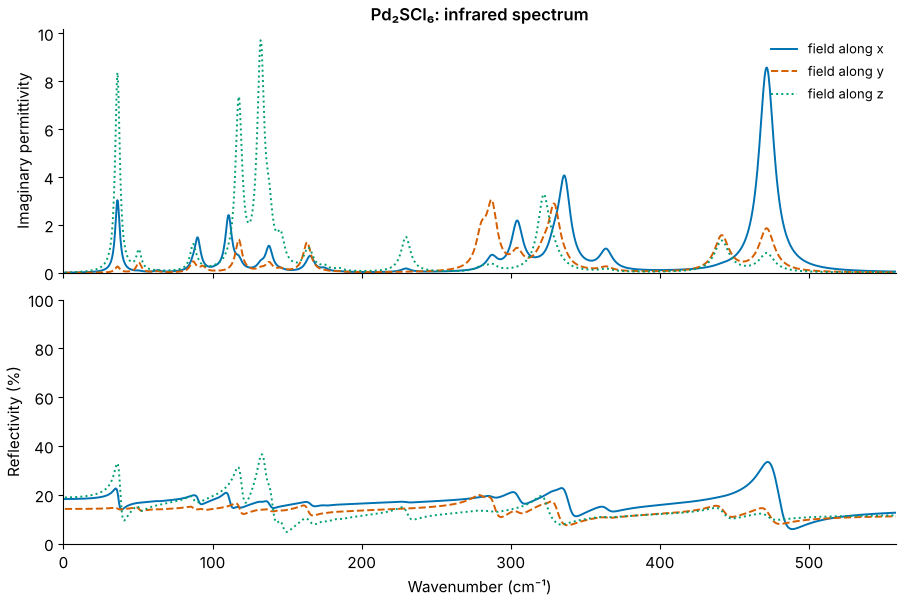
The imaginary permittivity (top) and the reflectivity at normal incidence (bottom) of polymorph S2 of Pd2SCl6, for light polarised along each Cartesian axis. Each line has an assumed width of 3 cm⁻¹ plus 2% of its frequency.

Without damping, the widest bands of negative permittivity are 472–482 cm⁻¹ along x; 329–332 cm⁻¹ along y; 133–136 cm⁻¹ along z.

## Error bars

The whole strength is 739 ± 10 km/mol per formula unit. Worked out again, it changes by 9.3 with the Born charges raised by the program's estimate of their error. With the field's response in HSE06 instead it is 716 km/mol per formula unit, which the error bar leaves out.

The error bars are numerical, and rounded up. They leave out the functional's own error, which is usually the larger, and all effects of temperature.

## Limits

Widths are assumed. Overtones, combinations, free carriers and the shifts that a powder's grains cause are left out.
